# Growing a film: the amorphous limit and substrates: K4CrIr2O8, polymorph S1

The nominal charges in K4CrIr2O8 are K +1, Cr +4, Ir +4 and O -2.

Five copies of S1, of 120 atoms each, were melted in the learned potential at 2500 K, which is superheated and no melting point, and held there for 8 ps. Each liquid was relaxed as it stood, and also cooled from 1875 to 500 K at 43 K/ps and then relaxed.

To melt it, the crystal was expanded and heated in steps. The slowest element's mean square displacement in each step, as the median of the five, and then in each held liquid over its second half:
```
1200 K  0.50 Å²
1600 K  0.97 Å²
2000 K  1.94 Å²
2500 K  5.99 Å²
in the liquids: 10.9 9.2 11.2 12.9 12.0 Å²
```

Energies in meV/atom at 0 K. Strongest Bragg peak (S1 has 0.58; above 0.5 not counted as a glass). Share of the nominal anions bonded to another one.
```
melt  quench   E - E(S1)  V/V(S1)  Bragg peak  paired anions
   1  at once     +141.8     1.13        0.19           0.00
   2  at once     +154.5     1.12        0.11           0.00
   3  at once     +140.8     1.10        0.10           0.00
   4  at once     +135.4     1.11        0.12           0.00
   5  at once     +142.7     1.11        0.13           0.00
   1  cooled      +117.4     1.10        0.11           0.00
   2  cooled      +133.1     1.16        0.11           0.00
   3  cooled      +140.3     1.16        0.11           0.00
   4  cooled       +97.5     1.11        0.12           0.00
   5  cooled      +157.1     1.21        0.14           0.00
at once: 5 glasses, lowest +135.4, mean +143.0, standard deviation 7.0
cooled: 5 glasses, lowest +97.5, mean +129.1, standard deviation 22.7
```

The samples are small and were cooled in picoseconds, so a real amorphous film would lie lower, and the limit is an upper bound. The standard deviation is between melts, and leaves out the error of the potential. Only lattices were compared, with nothing calculated of the interface or of reactions at it. Matches in large cells often arise by chance. The potential's own check rates its energies of these glasses as unusually uncertain.

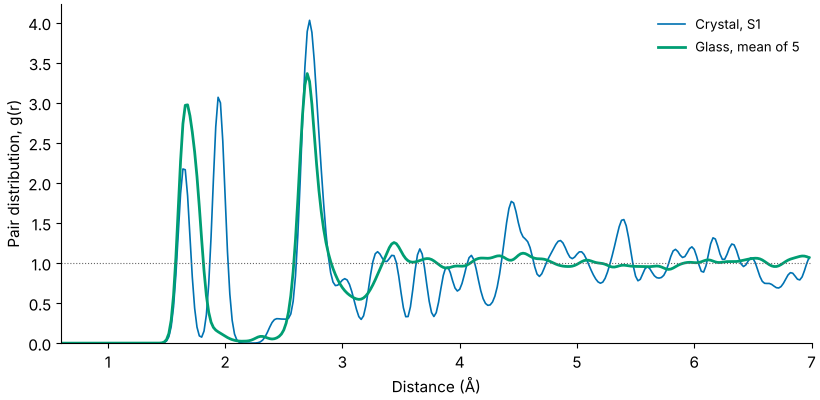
The pair distribution of all atoms in S1 and in the cooled glasses, broadened by 0.05 Å.

Each close polymorph's matches follow. Planes are indexed in the conventional cell on the first line, and a positive strain stretches the film.

```
S1: C2/m, a b c 10.768 9.419 10.453, angles 90.0 92.6 90.0, from DFT
substrate  face        film plane  cells, film:substrate  area (Å²)  film's strains (%)
MgO        (1 1 0)     (1 1 0)                       1:6       74.4  +2.16 -2.59
InP        (1 1 1)     (1 1 -1)                      1:6       90.0  +2.99 -1.82
AlN        (0 0 0 1)   (0 0 1)                      2:12      100.0  -0.23 -1.22
LaAlO3     (0 0 0 1)   (0 0 1)                       2:4       99.2  -0.61 -1.60
Al2O3      (0 1 -1 2)  (1 0 0)                       1:4       97.2  +0.84 -2.09
SiC        (0 0 0 1)   (0 0 1)                      2:12       98.2  -1.11 -2.10
substrates that match: 7 of 29, the first 6 shown
```

```
S2: Cm, a b c 10.777 9.445 20.962, angles 90.0 94.2 90.0, from DFT
substrate  face        film plane  cells, film:substrate  area (Å²)  film's strains (%)
AlN        (0 0 0 1)   (0 0 1)                      2:12      100.0  -0.31 -1.49
LaAlO3     (0 0 0 1)   (0 0 1)                       2:4       99.2  -0.69 -1.87
SrTiO3     (1 1 1)     (0 0 1)                       2:4      105.2  +2.27 +1.07
SiC        (0 0 0 1)   (0 0 1)                      2:12       98.2  -1.20 -2.36
substrates that match: 4 of 29
```

```
S3: C2/m, a b c 10.782 9.533 11.528, angles 90.0 115.2 90.0, from DFT
substrate  face        film plane  cells, film:substrate  area (Å²)  film's strains (%)
Al2O3      (0 1 -1 2)  (2 0 -1)                      1:4       97.2  -0.35 -2.01
SrTiO3     (1 1 1)     (0 0 1)                       2:4      105.2  +2.22 +0.14
AlN        (0 0 0 1)   (0 0 1)                      2:12      100.0  -0.36 -2.39
LaAlO3     (0 0 0 1)   (0 0 1)                       2:4       99.2  -0.74 -2.77
substrates that match: 4 of 29
```

```
S6: P-1, a b c 5.438 8.607 11.567, angles 75.4 88.5 89.9, from DFT
substrate  face        film plane  cells, film:substrate  area (Å²)  film's strains (%)
GaP        (1 1 0)     (0 1 0)                       1:3       62.8  +1.20 -1.39
Si         (1 1 0)     (0 1 0)                       1:3       62.6  +1.12 -1.47
CaF2       (1 1 0)     (0 1 0)                       1:3       62.1  +0.71 -1.87
AlN        (0 0 0 1)   (0 1 1)                       1:8       66.6  -0.11 -2.30
SrTiO3     (1 1 0)     (0 1 0)                       1:3       64.4  +2.54 -0.08
LaAlO3     (0 1 -1 2)  (0 1 -1)                      1:3       85.8  +0.31 -2.09
substrates that match: 8 of 29, the first 6 shown
```

```
S7: Cm, a b c 10.772 9.454 10.651, angles 90.0 100.9 90.0, from DFT
substrate  face        film plane  cells, film:substrate  area (Å²)  film's strains (%)
InP        (1 1 0)     (1 1 1)                       1:4       98.0  +1.25 +0.53
AlN        (0 0 0 1)   (0 0 1)                      2:12      100.0  -0.27 -1.58
Pt         (1 1 1)     (2 0 -1)                     1:16      106.9  +1.79 +1.13
MgO        (1 1 0)     (1 1 1)                       1:8       99.2  +1.83 +1.12
LaAlO3     (0 0 0 1)   (0 0 1)                       2:4       99.2  -0.65 -1.96
SrTiO3     (1 1 1)     (0 0 1)                       2:4      105.2  +2.32 +0.97
substrates that match: 7 of 29, the first 6 shown
```

```
S8: Cm, a b c 10.802 9.529 20.902, angles 90.0 94.3 90.0, from DFT
substrate  face        film plane  cells, film:substrate  area (Å²)  film's strains (%)
Pt         (1 1 1)     (0 0 1)                       1:8       53.5  +2.87 +0.99
SrTiO3     (1 1 1)     (0 0 1)                       2:4      105.2  +2.04 +0.18
AlN        (0 0 0 1)   (0 0 1)                      2:12      100.0  -0.54 -2.36
LaAlO3     (0 0 0 1)   (0 0 1)                       2:4       99.2  -0.92 -2.73
substrates that match: 4 of 29
```

```
S9: P2_1/m, a b c 5.399 9.667 10.428, angles 90.0 91.3 90.0, from DFT
substrate  face        film plane  cells, film:substrate  area (Å²)  film's strains (%)
SrTiO3     (1 1 1)     (0 0 1)                       1:2       52.6  +2.08 -1.26
LaAlO3     (0 1 -1 2)  (0 1 0)                       1:2       57.2  +2.85 -1.24
Pt         (1 1 1)     (0 0 1)                       1:8       53.5  +2.91 -0.46
Si         (1 1 0)     (0 0 1)                       2:5      104.4  +0.66 -0.63
GaP        (1 1 0)     (0 0 1)                       2:5      104.6  +0.74 -0.54
CaF2       (1 1 0)     (0 0 1)                       2:5      103.6  +0.25 -1.02
substrates that match: 12 of 29, the first 6 shown
```

```
S10: Cm, a b c 10.807 9.598 10.934, angles 90.0 107.8 90.0, from DFT
substrate  face        film plane  cells, film:substrate  area (Å²)  film's strains (%)
Pt         (1 1 1)     (0 0 1)                       1:8       53.5  +2.82 +0.26
TiO2       (1 1 0)     (1 1 0)                       1:4       76.5  +1.35 -1.88
SrTiO3     (1 1 1)     (1 0 0)                       1:4      105.2  +0.81 -0.55
ZnO        (0 0 0 1)   (1 0 0)                      1:12      108.5  +2.36 +0.98
substrates that match: 4 of 29
```

```
S18: Pm, a b c 5.400 9.757 20.805, angles 90.0 90.1 90.0, from DFT
substrate  face        film plane  cells, film:substrate  area (Å²)  film's strains (%)
SrTiO3     (1 1 1)     (0 0 1)                       1:2       52.6  +2.06 -2.17
Pt         (1 1 1)     (0 0 1)                       1:8       53.5  +2.89 -1.37
GaP        (1 1 0)     (0 0 1)                       2:5      104.6  +0.73 -1.46
Si         (1 1 0)     (0 0 1)                       2:5      104.4  +0.64 -1.54
CaF2       (1 1 0)     (0 0 1)                       2:5      103.6  +0.24 -1.94
InP        (1 1 1)     (0 0 1)                       2:7      105.0  +1.97 -2.25
substrates that match: 9 of 29, the first 6 shown
```

```
S26: Pc, a b c 10.375 5.399 19.537, angles 90.0 90.1 90.0, from DFT
substrate  face        film plane  cells, film:substrate  area (Å²)  film's strains (%)
LaAlO3     (0 1 -1 2)  (0 0 1)                       1:2       57.2  +2.98 -0.89
GaP        (1 1 0)     (1 0 0)                       1:5      104.6  +0.74 -1.57
Si         (1 1 0)     (1 0 0)                       1:5      104.4  +0.65 -1.65
CaF2       (1 1 0)     (1 0 0)                       1:5      103.6  +0.25 -2.05
SrTiO3     (1 1 0)     (1 0 0)                       1:5      107.4  +2.08 -0.26
Pt         (1 1 1)     (1 0 0)                      1:16      106.9  +2.90 -1.49
substrates that match: 9 of 29, the first 6 shown
```

```
S44: Pm, a b c 5.396 9.828 10.382, angles 90.0 91.5 90.0, from DFT
substrate  face        film plane  cells, film:substrate  area (Å²)  film's strains (%)
SrTiO3     (1 1 1)     (0 0 1)                       1:2       52.6  +2.13 -2.87
Pt         (1 1 1)     (0 0 1)                       1:8       53.5  +2.96 -2.08
GaP        (1 1 0)     (0 0 1)                       2:5      104.6  +0.80 -2.16
Si         (1 1 0)     (0 0 1)                       2:5      104.4  +0.71 -2.25
CaF2       (1 1 0)     (0 0 1)                       2:5      103.6  +0.31 -2.64
KTaO3      (1 1 1)     (1 0 -1)                      1:4      109.9  -0.75 -2.69
substrates that match: 11 of 29, the first 6 shown
```

Those substrates' conventional cells, in Å, as relaxed in r²SCAN+rVV10:
```
MgO      Fm-3m     4.187 4.187 4.187
InP      F-43m     5.887 5.887 5.887
AlN      P6_3mc    3.101 3.101 4.969
LaAlO3   R-3c      5.351 5.351 13.075
Al2O3    R-3c      4.750 4.750 12.962
SiC      P6_3mc    3.074 3.074 10.063
SrTiO3   Pm-3m     3.897 3.897 3.897
GaP      F-43m     5.439 5.439 5.439
Si       Fd-3m     5.434 5.434 5.434
CaF2     Fm-3m     5.413 5.413 5.413
Pt       Fm-3m     3.929 3.929 3.929
TiO2     P4_2/mnm  4.583 4.583 2.951
ZnO      P6_3mc    3.231 3.231 5.201
KTaO3    Pm-3m     3.982 3.982 3.982
```
